# Inelastic neutron scattering: Cs7K6Rb7Tl7N9, polymorph S354

The nominal charges in Cs7K6Rb7Tl7N9 are Cs +1, K +1, Rb +1, Tl +1 and N -3.

The phonons here are calculated in the learned interatomic potential that was used for the structure search.

A neutron that creates a phonon loses that phonon's energy, so the scattering at each momentum transfer Q maps the spectrum. For one mode of angular frequency ω and eigenvector e, the strength is |Σ b·exp(−Q·U·Q/2)·(Q·e)/√m|²·(n + 1)·ħ/(2ω). Σ runs over the primitive cell's N atoms, b is the natural element's coherent scattering length in pymatgen's table, U the atom's mean square displacement, m its mass and n the mode's occupation. The dynamical matrix is taken at Q with the atoms' positions in its phases, so e already holds the phase factor through which the atoms interfere. S(Q, E) is the sum of the strengths in an energy bin, averaged over the directions of Q, and divided by N and by the bin's width. Modes under 0.1 THz are left out.

## Polymorph S354

The phonons are the learned potential's, from a supercell of 1008 atoms. In each of 40 shells of Q, 0.25 1/Å thick, 100 vectors were drawn at random. The table gives S(Q, E) in thousandths of fm² per meV and atom, averaged over ranges of Q in 1/Å. Empty rows are skipped. Below the optical modes the scattering comes from few of the vectors, and is the least sure. Warming fills the low modes, but its thermal factor also weakens every one-phonon line, so the warm spectrum can lie under the cold one at high energies.

| Energy (meV) | 20 K, Q 0 to 2 | 20 K, Q 2 to 4 | 20 K, Q 4 to 6 | 20 K, Q 6 to 8 | 20 K, Q 8 to 10 | 300 K, Q 2 to 10 |
| --- | --- | --- | --- | --- | --- | --- |
| 0.0 to 2.6 | 32.6 | 217.5 | 582.2 | 999.4 | 1147.7 | 980.7 |
| 2.6 to 5.2 | 40.7 | 254.3 | 659.9 | 1087.5 | 1329.2 | 669.5 |
| 5.2 to 7.8 | 20.5 | 142.6 | 339.4 | 560.0 | 725.1 | 294.1 |
| 7.8 to 10.4 | 12.1 | 62.8 | 176.8 | 295.8 | 333.2 | 106.9 |
| 10.4 to 13.0 | 9.3 | 40.5 | 117.3 | 204.2 | 227.5 | 63.6 |
| 13.0 to 15.5 | 10.9 | 56.6 | 162.6 | 264.4 | 290.0 | 70.7 |
| 15.5 to 18.1 | 15.3 | 73.1 | 192.6 | 305.1 | 338.9 | 82.7 |
| 18.1 to 20.7 | 14.5 | 57.6 | 151.8 | 264.9 | 283.8 | 64.4 |
| 20.7 to 23.3 | 18.3 | 84.8 | 188.3 | 317.5 | 370.3 | 82.7 |
| 25.9 to 28.5 | 0.6 | 12.1 | 35.1 | 51.4 | 62.6 | 11.2 |
| 28.5 to 31.1 | 0.7 | 10.8 | 33.1 | 48.9 | 64.2 | 11.3 |
| 31.1 to 33.7 | 0.6 | 10.0 | 30.1 | 47.8 | 56.9 | 9.8 |
| 77.7 to 80.3 | 0.2 | 8.1 | 25.5 | 37.3 | 49.5 | 5.1 |
| 163.2 to 165.8 | 0.6 | 2.1 | 5.4 | 8.3 | 8.4 | 0.6 |
| 207.3 to 209.9 | 0.2 | 3.1 | 4.5 | 6.0 | 12.4 | 1.3 |
| 217.7 to 220.2 | 0.2 | 2.7 | 4.4 | 5.3 | 10.1 | 1.1 |
| 220.2 to 222.8 | 0.3 | 3.3 | 4.3 | 5.0 | 10.9 | 1.4 |
| 256.5 to 259.1 | 0.1 | 3.1 | 3.4 | 4.1 | 8.5 | 0.7 |

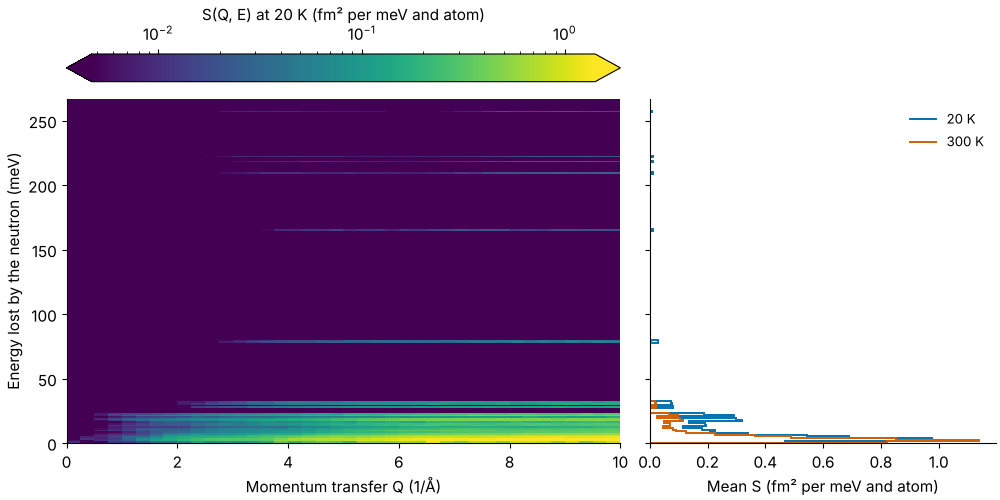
The coherent one-phonon scattering by a powder of S354 at 20 K (left, on a logarithmic scale), and its mean over Q from 2 to 10 1/Å at two temperatures (right). The speckle comes from sampling 100 vectors in each shell of Q.

These are the peaks of the mean spectrum at 20 K. A peak is a bin, 1.30 meV wide, that stands over three combined standard errors above the dip between it and any higher one. The search starts after the first bin that lies wholly above 0.1 THz, and at most the ten highest are listed. The spectrum is highest at 1.9 meV, with S = 1.0041 ±0.0162, but that bin doesn't pass this test, so the table omits it.

| Energy (meV) | THz | S (fm² per meV and atom) | Standard error of S over ten batches of directions |
| --- | --- | --- | --- |
| 9.7 | 2.35 | 0.2244 | ±0.0035 |
| 13.6 | 3.29 | 0.1949 | ±0.0019 |
| 17.5 | 4.23 | 0.3195 | ±0.0060 |
| 21.4 | 5.17 | 0.2928 | ±0.0058 |
| 27.9 | 6.74 | 0.0805 | ±0.0022 |
| 30.4 | 7.36 | 0.0785 | ±0.0019 |
| 78.4 | 18.95 | 0.0301 | ±0.0012 |
| 165.2 | 39.94 | 0.0121 | ±0.0003 |
| 209.2 | 50.59 | 0.0130 | ±0.0003 |
| 222.2 | 53.72 | 0.0118 | ±0.0003 |

## Limits

As a test, six supercells were drawn from the harmonic phonons' own distribution of displacements, with zero-point motion. This is the rms force that the harmonic constants miss in them, as a share of the whole, at the first of 100, 300 and 600 K where it passes 40%. The test's supercell is smaller than the phonons', and has harmonic constants of its own. A large share need not shift an element's mean frequency much.

| T (K) | All atoms of S354 | N | K | Rb | Cs | Tl |
| --- | --- | --- | --- | --- | --- | --- |
| 100 | 58% | 59% | 26% | 26% | 37% | 22% |

The bars cover the sampling alone. Incoherent scattering, absorption, scattering by several phonons and the modes' widths are left out, as is which Q and E an instrument can reach. For these phonons DFT's structure of S354 was relaxed afresh in the learned potential, which changed it by −2.0% in volume and up to 0.59 Å in an atom's place. The phonons are those of the result, which can differ from the search's structure too. In S354 58% of the rms force at 100 K isn't harmonic, so its values at that temperature and above are rough. No separate long-range electric term is added to the phonons, so the splitting of longitudinal from transverse optical modes is missing at Γ and rough near it.
